# The statistical mechanics of Mg3TeI10

The nominal charges in Mg3TeI10 are Mg +2, Te +4 and I -1. This works out the orderings within each of its polymorphs, which polymorph is lowest at each temperature, and whether it would split into other compounds. These energies come from a learned interatomic potential, not from DFT, and are for static structures at zero pressure. Heights are in meV per atom above the lowest state that the search found. A structure is given by its space group, its conventional cell in Å and degrees, and one atom of each site, with its Wyckoff position and fractional coordinates. Wave vectors and meshes refer to the primitive cell that was calculated, which isn't always the one printed. An atom's neighbours are those within 1.2 times the distance of its nearest, with each distance scaled by the two atoms' covalent radii, and any within the sum of those radii.

## Exchanges

The energy in eV to exchange two atoms and relax, from the cheapest to the dearest exchange tried:
In S1, in a cell of 56 atoms: Mg with Te, 1.21 to 2.91.
In S2, in a cell of 56 atoms: Mg with Te, 1.20 to 2.92.
In S3, in a cell of 56 atoms: Mg with Te, 1.20 to 2.90.
In S4, in a cell of 56 atoms: Mg with Te, 1.19 to 2.97.
In S5, in a cell of 56 atoms: Mg with Te, 1.19 to 2.92.
In S6, in a cell of 56 atoms: Mg with Te, 1.42 to 2.37.
In S7, in a cell of 56 atoms: Mg with Te, 1.21 to 2.91.
In S8, in a cell of 56 atoms: Mg with Te, 1.19 to 2.94.
In S9, in a cell of 56 atoms: Mg with Te, 1.19 to 2.92.
In S11, in a cell of 56 atoms: Mg with Te, 1.17 to 3.00.
In S12, in a cell of 56 atoms: Mg with Te, 0.62 to 2.93.
In S13, in a cell of 56 atoms: Mg with Te, 0.91 to 2.91.

## Competing phases

35 phases of these elements were relaxed in the same potential. They are known or predicted structures, some with an element swapped. The lowest mixture of them with the composition Mg3TeI10, by shares of the atoms, with formation energies in eV per atom:
0.6429 of MgI2 (P-3m1), -1.2703
0.3571 of TeI4 (Pnma), -0.0992
The mixture's formation energy is -0.8521 and that of the lowest state of Mg3TeI10 is -0.8452 eV per atom, so the crystal lies 6.8 meV/atom above the mixture at 0 K, without zero-point energy. At 0 K in this potential, Mg3TeI10 is unstable against decomposition into MgI2 and TeI4. A competing phase that the list lacks would raise that height.

Other phases, with the space group that each started in, its formation energy in eV per atom and its height in meV per atom above that mixture's plane, which isn't unique, as the mixture has fewer phases than elements:
TeI (C2/m) -0.072, 0
TeI4 (P21/c) -0.098, +1
MgI2 (R-3m) -1.269, +2
TeI (P-1) -0.070, +2
TeI4 (Pmn21) -0.096, +4
TeI4 (I41/amd) -0.095, +4
Te2I (Pnma) -0.046, +11
Te2I (C2/m) -0.046, +11
MgTeI6 (C2/c) -0.525, +13
Te (P3221) 0.000, +28
Te (P3121) 0.000, +28
Te (Cmmm) 0.000, +28
MgI2 (Pnma) -1.239, +31
Te3I2 (P21/c) -0.016, +47
TeI3 (Cm) -0.027, +68
MgI2 (Ibam) -1.187, +83
Te3I (P-1) 0.042, +92
Te (Pm-3m) 0.066, +94
I2 (Cmce) 0.000, +117
TeI2 (P1) 0.031, +118
I2 (Immm) 0.119, +236
TeI7 (P4/nmm) 0.140, +246
I2 (I4/mmm) 0.141, +259
MgTe2 (Pa-3) -0.754, +456
MgTe (P63mc) -1.070, +732
MgTe (F-43m) -1.069, +733
MgTe (P63/mmc) -1.047, +756
Mg (P63/mmc) 0.000, +3577
Mg (P63/mmc) 0.007, +3584
Mg (Im-3m) 0.030, +3606
Mg (I4/mmm) 0.030, +3606

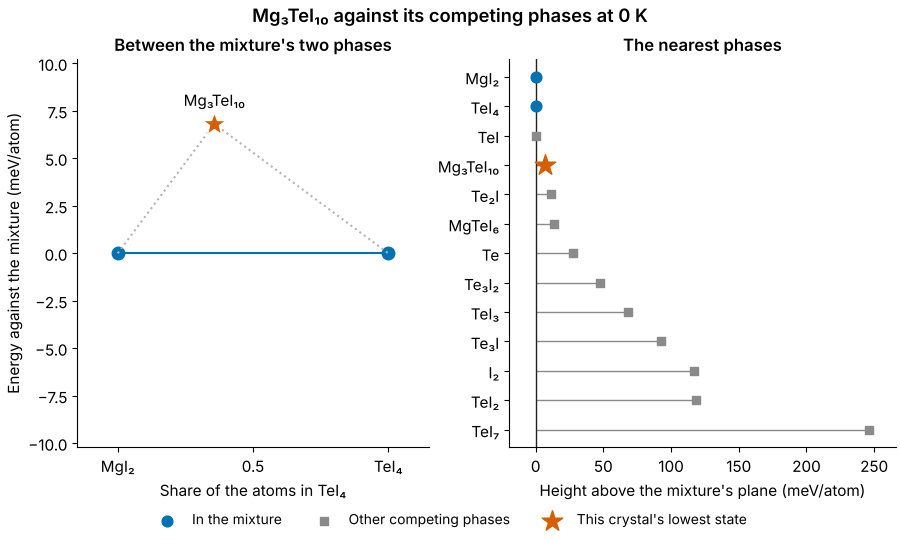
At 0 K the lowest state of Mg3TeI10 lies 6.8 meV/atom above the lowest mixture of the competing phases that were tried, which by shares of the atoms is 64% MgI2 and 36% TeI4. On the right, the lowest form of each nearby phase is set against a plane through the mixture's energies. With fewer phases than elements that plane isn't unique, so the other phases' heights depend on its choice.

## The polymorphs against temperature

A polymorph is one ordered structure, or one framework with all its orderings, and states of nearly the same structure count as one. Its free energy is its static energy, with the free energy of its own orderings if it has any, plus harmonic vibrations, which for a framework are interpolated between those of up to three orderings. The symmetry copies of a framework's lowest ordering don't count as entropy in it. Polymorphs don't mix: at each temperature the crystal takes the one of lowest free energy. The harmonic estimate flatters floppy frameworks, above all when hot, and knows nothing of melting. Orderings are worked out for only a few frameworks at most, so any other polymorph has no entropy of mixing, and its free energy is an upper bound.

The polymorphs in order of free energy at 300 K, with the space group (at a tolerance of its own, so it can differ from the other tables') and the volume in Å³/atom of the lowest state, and the energy in meV per atom above the products: static, and then the free energy at 100, 300, 600 and 900 K:
S1, P-1, 36.09: +6.8; +6.8, +6.7, +15.5, +77.9
S3, P-1, 36.01: +7.0; +7.0, +7.2, +16.4, +79.0
S2, P-1, 36.00: +7.0; +7.0, +7.2, +16.5, +79.3
S4, P1, 36.07: +7.5; +7.5, +7.4, +16.4, +78.9
S5, P1, 36.08: +7.5; +7.5, +7.5, +16.4, +78.9
S7, P-1, 36.14: +8.0; +7.9, +7.8, +16.5, +78.8
S8, C2, 36.15: +8.1; +8.0, +7.9, +16.6, +78.9
S9, P-1, 36.05: +8.1; +8.2, +8.3, +17.4, +80.0
S6, P-1, 35.99: +8.0; +8.4, +9.3, +19.6, +83.5
S12, P1, 36.07: +11.1; +11.2, +11.3, +20.4, +83.0
S13, P1, 36.93: +12.8; +12.6, +12.3, +20.7, +82.7
S14, P1, 37.76: +18.8; +18.4, +17.9, +25.9, +87.5
S24, C2, 35.88: +23.0; +23.6, +24.7, +35.5, +99.7
S107, P-1, 36.06: +30.8; +30.6, +30.1, +38.2, +100.0

Would Mg3TeI10 split into other compounds? At each temperature in K, its lowest polymorph, that polymorph's free energy in meV per atom above the products', so that it splits where this is positive, and the reaction:
0 (static): S1, +6.8; Mg3TeI10 → 3 MgI2 + TeI4
100: S1, +6.8; Mg3TeI10 → 3 MgI2 + TeI4
200: S1, +6.7; Mg3TeI10 → 3 MgI2 + TeI4
300: S1, +6.7; Mg3TeI10 → 3 MgI2 + TeI4
450: S1, +7.0; Mg3TeI10 → TeI4 + 3 MgI2
600: S1, +15.5; Mg3TeI10 → Te + 3 MgI2 + 2 I2 (gas)
750: S1, +47.0; Mg3TeI10 → Te + 3 MgI2 + 2 I2 (gas)
900: S1, +77.9; Mg3TeI10 → Te + 3 MgI2 + 2 I2 (gas)

In this potential, at 100, 200, 300 and 450 K Mg3TeI10 is unstable, and would split into MgI2 and TeI4; at 600, 750 and 900 K it is unstable, and would split into MgI2, Te and I2 gas. The products are the lowest mixture of the competing phases at each temperature, as ordered harmonic solids or ideal gases at 1 bar. There are no liquids, so a temperature at which a gas appears is rough. They form no solid solutions, which flatters a hot crystal. Nothing here says how fast it would split.

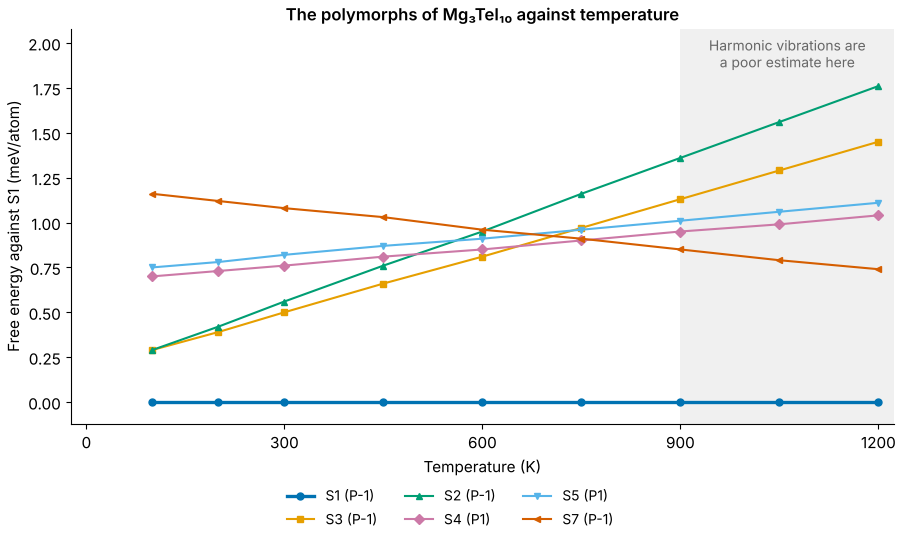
The free energies of the 6 polymorphs that come nearest to the lowest at some temperature up to 900 K, each with harmonic vibrations and any orderings of its own. The lowest is S1 from 100 to 900 K. The next is S3 at 300 K, 0.5 meV/atom higher, and S7 at 900 K, 0.9 meV/atom higher.

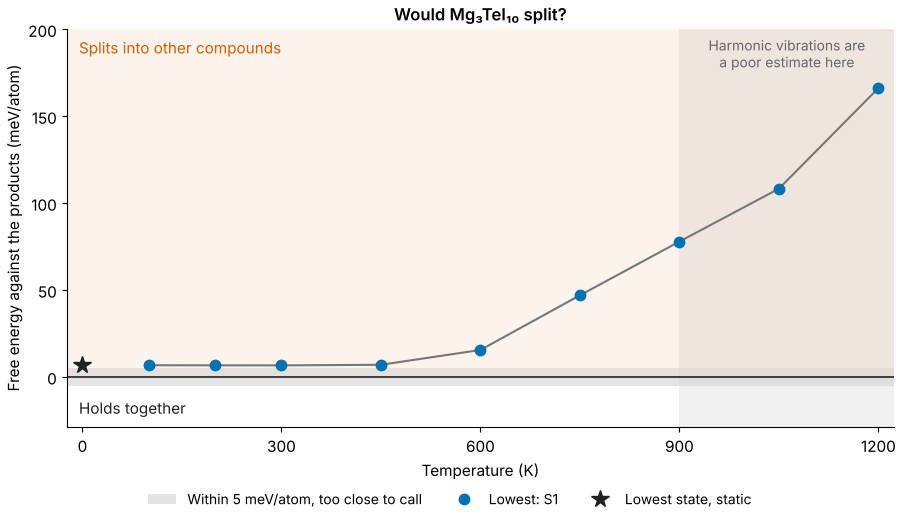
The free energy of the lowest polymorph against the lowest products at each temperature, in the learned potential with harmonic vibrations on both sides. It lies at +6.7 meV/atom at 300 K and +77.9 at 900 K. The products are MgI2 and TeI4 at 300 K, and MgI2, Te and I2 gas at 900 K. By 1200 K they are I2 gas, MgI2 gas and Te2 gas. They form no solid solutions, and nothing is allowed to melt.
